# Polymorphs under pressure: HgXe2F6, polymorph S1

DFT here is VASP in r²SCAN+rVV10.

The nominal charges in HgXe2F6 are Hg +2, Xe +2 and F -1.

## The polymorphs of HgXe2F6 under pressure

Pressure favours the denser polymorph, since its free energy rises at a rate equal to its volume. All are counted from S1, which has the lowest free energy at 300 K among those calculated in DFT, though it need not have the lowest static energy. To first order, one that lies ΔF above it and differs in volume by ΔV overtakes it at P = −ΔF/ΔV, where one GPa times one Å³ is 6.2415 meV. The static energy ΔE gives a second estimate, without vibrations or the orderings' entropy.

No new runs are needed for this. A static energy is that of the polymorph's lowest state, as it was relaxed for the ranking in r²SCAN+rVV10, with no spin–orbit coupling, and a volume is the mean over its states by their shares at 300 K. The free energies are those of the polymorphs' ranking, which adds the learned potential's harmonic vibrations and the orderings' entropy to DFT's energies. A relaxation settles a volume only roughly, so a ΔV within a chosen 0.5%, here 0.091 Å³/atom, is taken to leave the crossing unresolved.

| polymorph | volume (Å³/atom) | ΔV (Å³/atom) | ΔF at 300 K (meV/atom) | static ΔE (meV/atom) | crossing at 300 K (GPa) | static crossing (GPa) |
| --- | --- | --- | --- | --- | --- | --- |
| S1 | 18.137 | 0.000 | 0.00 | 0.00 | — | — |
| S2 | 18.123 | -0.014 | +1.24 | +1.03 | unresolved | unresolved |
| S3 | 17.928 | -0.209 | +2.55 | +1.32 | 1.95 | 1.01 |
| S7 | 18.138 | +0.001 | +5.91 | +5.64 | unresolved | unresolved |
| S4 | 18.269 | +0.132 | +6.31 | +4.72 | none | none |
| S5 | 18.294 | +0.157 | +6.95 | +5.50 | none | none |
| S6 | 18.215 | +0.078 | +7.21 | +5.61 | unresolved | unresolved |
| S12 | 18.320 | +0.183 | +7.31 | +8.28 | none | none |
| S8 | 18.207 | +0.070 | +8.23 | +6.24 | unresolved | unresolved |
| S24 | 18.109 | -0.028 | +8.35 | +9.18 | unresolved | unresolved |
| S44 | 18.572 | +0.435 | +11.41 | +15.32 | none | none |
| S53 | 18.832 | +0.695 | +13.60 | +18.34 | none | none |
| S95 | 18.864 | +0.727 | +15.55 | +19.76 | none | none |
| S79 | 18.789 | +0.652 | +15.67 | +19.54 | none | none |
| S281 | 18.874 | +0.737 | +29.31 | +29.46 | none | none |
| S391 | 18.666 | +0.529 | +30.29 | +29.51 | none | none |

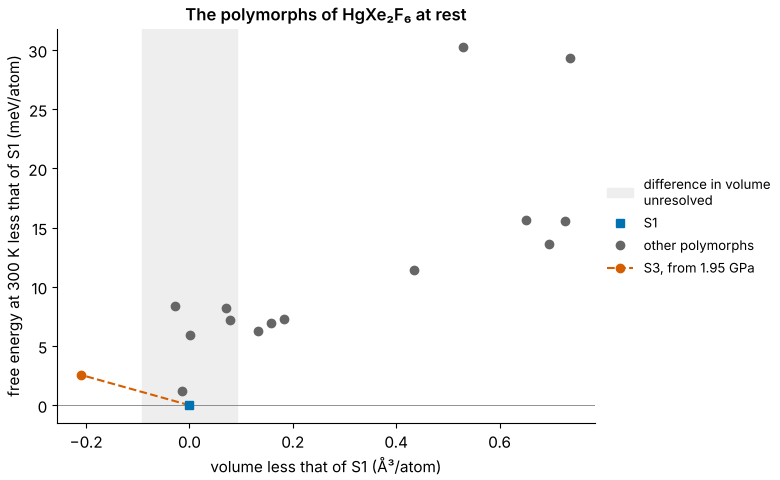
Each polymorph's free energy at 300 K against its static volume, both counted from those of S1. Pressure favours the points to the left. A dashed line leads to each polymorph that takes over, and its steepness is proportional to the pressure at which it does.

First order neglects that two polymorphs may compress differently, so it holds only at a pressure that is small beside the bulk modulus. That of S1, as Reuss's bound from its elastic tensor, is 18.3 GPa, and the order is followed to a fifth of it, 3.7 GPa. At 300 K, S3 takes over from S1 at 2.55/(0.209 × 6.2415) = 1.95 GPa. Moving their difference in volume by 0.091 either way makes that 1.36 to 3.46 GPa, and each meV per atom of error in their free energies moves it by 0.77 GPa. Allowing for a volume that is up to 0.091 Å³/atom smaller than calculated, S2 might overtake S1 below 1.95 GPa.

warning: A takeover at over about a twelfth of the bulk modulus can be far off in first order, or not happen at all. The less dense polymorph is often the softer, so the difference in volume shrinks under pressure, which no range here covers.

### How far to trust it

The thermal terms are the learned potential's and harmonic, which is poor for a polymorph with soft modes, and nothing here measures their error. The volumes are static ones at rest, so thermal expansion is left out. Only polymorphs that were calculated in DFT are compared, so a denser one that is high at rest would be missed, and so would decomposition into other compounds.
